# Powder patterns and thermal motion: Na2Li2TiSiF12, polymorph S40

DFT here is VASP in r²SCAN+rVV10.

The nominal charges in Na2Li2TiSiF12 are Na +1, Li +1, Ti +4, Si +4 and F -1.

The phonons here are calculated in the learned interatomic potential that was used for the structure search.

A powder pattern is how a laboratory would recognise the phase. The lines' places follow from the cell by Bragg's law, λ = 2d sin θ, and their strengths from the structure factor F = Σ f·exp(−2π² g·U·g)·exp(2πi g·r), summed over the atoms. Here g is the reciprocal vector of length 1/d, r an atom's place, U its tensor of mean square displacements, and f its scattering strength. For X-rays f starts at the atomic number and falls with sin θ/λ, and for neutrons it's a fixed length, which doesn't grow with the atomic number. Both come from standard tables for neutral, natural atoms. The wavelength is set to λ = 1.5406 Å (copper Kα₁) throughout.

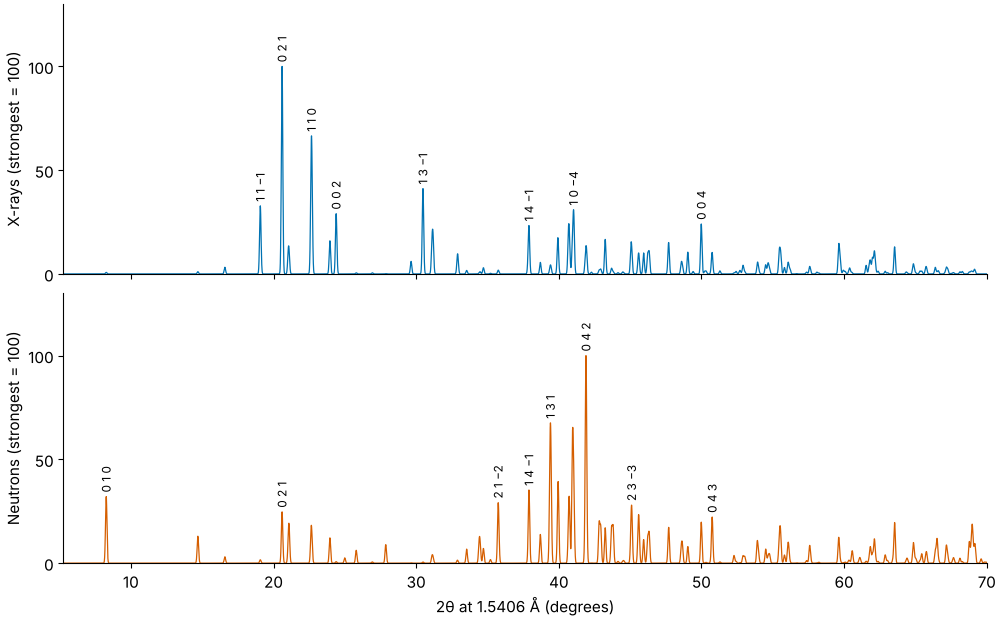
The calculated powder pattern of S40, for X-rays (top) and neutrons (bottom). Lines are given a full width of 0.12°, and some strong peaks are labelled, in the conventional cell of S40, by the reflection that adds the most at their top.

## Polymorph S40

DFT's static cell, in Pc, has a = 5.103, b = 10.565 and c = 8.810 Å, with α = 90.0°, β = 125.2° and γ = 90.0°. The thermal strain comes from the learned potential's phonons in twelve strained cells. To first order it is the elastic compliance times Σ E·γ/V, where E is a mode's energy with its zero-point part, γ its Grüneisen tensor and V the volume. At 300 K that gives 1.21%, 1.08% and 1.31% along a, b and c. The cell then has a = 5.164, b = 10.679 and c = 8.925 Å, with α = 90.0°, β = 125.2° and γ = 90.0°, which is 3.6% larger in volume. The fractional coordinates are left as DFT's.

### Thermal motion

An atom of mass m has U = Σ E·e·e*/(m·ω²), averaged over the mesh's wave vectors and summed over the branches, where E is a mode's energy with its zero-point part and e the atom's part of its eigenvector. These come from the learned potential's harmonic phonons, on a mesh of 12×8×6. A finite mesh misses a little of the longest waves' motion. At 300 K the distinct sites have the following, in Å², with B = 8π²U for the mean.

| Element and Wyckoff letter | x | y | z | Least U | Middle | Greatest | Mean U | B |
| --- | --- | --- | --- | --- | --- | --- | --- | --- |
| Li a | 0.9863 | 0.3882 | 0.4983 | 0.0146 | 0.0155 | 0.0169 | 0.0157 | 1.24 |
| Li a | 0.5933 | 0.8978 | 0.4947 | 0.0143 | 0.0156 | 0.0239 | 0.0179 | 1.42 |
| F a | 0.7067 | 0.4607 | 0.5619 | 0.0087 | 0.0139 | 0.0205 | 0.0144 | 1.13 |
| F a | 0.6131 | 0.6333 | 0.7469 | 0.0081 | 0.0137 | 0.0169 | 0.0129 | 1.02 |
| F a | 0.3605 | 0.6065 | 0.2588 | 0.0083 | 0.0143 | 0.0174 | 0.0133 | 1.05 |
| F a | 0.4227 | 0.8762 | 0.2251 | 0.0082 | 0.0140 | 0.0149 | 0.0123 | 0.97 |
| F a | 0.2185 | 0.7468 | 0.9578 | 0.0082 | 0.0128 | 0.0131 | 0.0113 | 0.90 |
| F a | 0.7811 | 0.1054 | 0.2769 | 0.0084 | 0.0134 | 0.0162 | 0.0126 | 1.00 |
| F a | 0.8746 | 0.7999 | 0.0488 | 0.0079 | 0.0152 | 0.0177 | 0.0136 | 1.07 |
| F a | 0.9909 | 0.9763 | 0.5487 | 0.0082 | 0.0143 | 0.0180 | 0.0135 | 1.07 |
| F a | 0.1099 | 0.4618 | 0.9351 | 0.0081 | 0.0150 | 0.0202 | 0.0144 | 1.14 |
| F a | 0.2715 | 0.7703 | 0.4573 | 0.0083 | 0.0130 | 0.0142 | 0.0118 | 0.93 |
| F a | 0.8297 | 0.2831 | 0.0490 | 0.0081 | 0.0156 | 0.0221 | 0.0153 | 1.20 |
| F a | 0.3248 | 0.0372 | 0.4454 | 0.0075 | 0.0148 | 0.0167 | 0.0130 | 1.03 |
| Na a | 0.7462 | 0.2862 | 0.7434 | 0.0124 | 0.0165 | 0.0228 | 0.0173 | 1.36 |
| Na a | 0.3306 | 0.8105 | 0.7445 | 0.0130 | 0.0151 | 0.0217 | 0.0166 | 1.31 |
| Si a | 0.1008 | 0.1129 | 0.5019 | 0.0069 | 0.0077 | 0.0080 | 0.0076 | 0.60 |
| Ti a | 0.4923 | 0.3868 | 0.0056 | 0.0072 | 0.0075 | 0.0085 | 0.0077 | 0.61 |

| T (K) | Mean U of Li | Mean U of F | Mean U of Na | Mean U of Si | Mean U of Ti |
| --- | --- | --- | --- | --- | --- |
| 0 | 0.0080 | 0.0040 | 0.0049 | 0.0019 | 0.0018 |
| 100 | 0.0093 | 0.0058 | 0.0070 | 0.0032 | 0.0031 |
| 200 | 0.0126 | 0.0093 | 0.0118 | 0.0053 | 0.0054 |
| 300 | 0.0168 | 0.0132 | 0.0169 | 0.0076 | 0.0077 |
| 400 | 0.0213 | 0.0172 | 0.0222 | 0.0098 | 0.0102 |
| 600 | 0.0308 | 0.0254 | 0.0330 | 0.0145 | 0.0151 |
| 900 | 0.0455 | 0.0379 | 0.0492 | 0.0216 | 0.0225 |

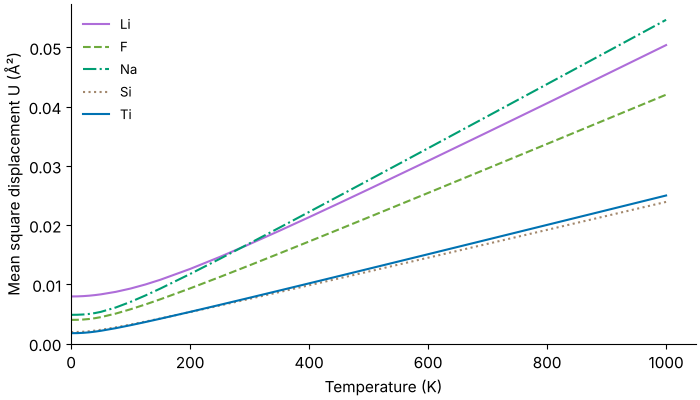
The harmonic mean square displacement along one direction in S40, averaged over directions and over each element's atoms. What remains at 0 K is zero-point motion.

### The strongest X-ray line, worked through

For 0 2 1, d = 4.3083 Å, so 2θ = 20.60° and sin θ/λ = 0.1161 per Å. Each element's sum is over its atoms in the calculated cell of 36, and holds their phases and thermal factors.

| Element | f (electrons) | Sum, real part | Imaginary part |
| --- | --- | --- | --- |
| Li | 2.09 | 0.084 | 3.822 |
| F | 8.08 | −0.328 | −2.319 |
| Na | 9.51 | −2.210 | 0.088 |
| Si | 11.68 | 0.023 | −1.961 |
| Ti | 18.82 | 0.069 | −1.961 |

Adding f times each sum gives |F| = 73.1 electrons. The line's strength is |F|² times the number of equivalent reflections, 4, times the Lorentz and polarisation factor (1 + cos²2θ)/(sin²θ·cos θ) = 59.7. Neutrons have the same form without the factor 1 + cos²2θ.

### Lines

From 2θ = 3.1° to 70°, 152 distinct reflections reach 1% of the strongest for X-rays or for neutrons. These are the 150 strongest. Reflections that overlap are listed apart.

| h k l | d (Å) | 2θ (°) | Equivalents | X-ray F (electrons) | X-ray strength (strongest = 100) | Neutron F (fm) | Neutron strength (strongest = 100) |
| --- | --- | --- | --- | --- | --- | --- | --- |
| 0 1 0 | 10.6792 | 8.27 | 2 | 3.5 | 0.7 | 15.5 | 37.4 |
| 0 1 1 | 6.0226 | 14.70 | 4 | 5.4 | 1.1 | 12.4 | 15.1 |
| 0 2 0 | 5.3396 | 16.59 | 2 | 14.9 | 3.2 | 9.6 | 3.6 |
| 1 1 −1 | 4.6493 | 19.07 | 4 | 38.7 | 32.8 | 5.6 | 1.9 |
| 0 2 1 | 4.3083 | 20.60 | 4 | 73.1 | 100.0 | 23.7 | 28.8 |
| 1 0 0 | 4.2200 | 21.03 | 2 | 30.2 | 8.2 | 16.3 | 6.5 |
| 1 0 −2 | 4.2094 | 21.09 | 2 | 28.8 | 7.4 | 27.3 | 18.2 |
| 1 1 0 | 3.9247 | 22.64 | 4 | 50.5 | 39.2 | 19.4 | 16.0 |
| 1 1 −2 | 3.9161 | 22.69 | 4 | 48.4 | 35.9 | 13.3 | 7.4 |
| 1 2 −1 | 3.7122 | 23.95 | 4 | 34.2 | 16.0 | 19.3 | 14.2 |
| 0 0 2 | 3.6465 | 24.39 | 2 | 66.4 | 29.0 | 6.7 | 0.8 |
| 0 3 0 | 3.5597 | 24.99 | 2 | 0.3 | 0.0 | 13.0 | 3.0 |
| 0 1 2 | 3.4509 | 25.80 | 4 | 6.8 | 0.5 | 14.8 | 7.2 |
| 0 3 1 | 3.1990 | 27.87 | 4 | 4.0 | 0.2 | 19.1 | 10.4 |
| 0 2 2 | 3.0113 | 29.64 | 4 | 26.4 | 6.1 | 2.7 | 0.2 |
| 1 3 −1 | 2.9309 | 30.47 | 4 | 70.8 | 41.1 | 5.2 | 0.7 |
| 1 1 1 | 2.8726 | 31.11 | 4 | 40.8 | 13.1 | 12.3 | 3.5 |
| 1 1 −3 | 2.8659 | 31.18 | 4 | 44.0 | 15.2 | 10.7 | 2.7 |
| 1 3 0 | 2.7210 | 32.89 | 4 | 30.0 | 6.3 | 8.7 | 1.6 |
| 1 3 −2 | 2.7181 | 32.93 | 4 | 24.0 | 4.0 | 2.2 | 0.1 |
| 0 4 0 | 2.6698 | 33.54 | 2 | 22.5 | 1.7 | 27.9 | 7.9 |
| 1 2 1 | 2.6039 | 34.41 | 4 | 7.1 | 0.3 | 23.2 | 10.3 |
| 1 2 −3 | 2.5989 | 34.48 | 4 | 12.3 | 0.9 | 20.9 | 8.3 |
| 2 0 −2 | 2.5822 | 34.71 | 2 | 31.1 | 3.0 | 29.6 | 8.3 |
| 0 3 2 | 2.5472 | 35.20 | 4 | 7.1 | 0.3 | 10.5 | 2.0 |
| 2 1 −2 | 2.5099 | 35.75 | 4 | 16.0 | 1.5 | 40.3 | 29.1 |
| 0 4 1 | 2.5071 | 35.79 | 4 | 8.8 | 0.4 | 19.0 | 6.5 |
| 2 1 −1 | 2.3752 | 37.85 | 4 | 25.5 | 3.3 | 8.5 | 1.2 |
| 1 4 −1 | 2.3716 | 37.91 | 4 | 61.5 | 19.3 | 44.9 | 32.4 |
| 2 1 −3 | 2.3714 | 37.91 | 4 | 16.7 | 1.4 | 21.9 | 7.7 |
| 2 2 −2 | 2.3246 | 38.70 | 4 | 33.8 | 5.6 | 32.2 | 16.1 |
| 1 3 1 | 2.2862 | 39.38 | 4 | 22.5 | 2.4 | 55.8 | 46.8 |
| 1 3 −3 | 2.2828 | 39.44 | 4 | 24.6 | 2.8 | 56.2 | 47.3 |
| 1 4 0 | 2.2562 | 39.93 | 4 | 55.5 | 14.0 | 27.1 | 10.7 |
| 1 4 −2 | 2.2546 | 39.96 | 4 | 29.6 | 4.0 | 49.9 | 36.4 |
| 2 2 −1 | 2.2164 | 40.67 | 4 | 62.2 | 16.9 | 29.9 | 12.6 |
| 2 2 −3 | 2.2133 | 40.73 | 4 | 40.6 | 7.2 | 46.2 | 30.1 |
| 0 2 3 | 2.2125 | 40.75 | 4 | 36.5 | 5.8 | 1.2 | 0.0 |
| 1 0 2 | 2.2018 | 40.96 | 2 | 83.0 | 14.8 | 96.3 | 65.0 |
| 1 0 −4 | 2.1972 | 41.05 | 2 | 112.1 | 26.9 | 75.2 | 39.4 |
| 1 1 2 | 2.1564 | 41.86 | 4 | 36.2 | 5.4 | 32.2 | 14.0 |
| 0 4 2 | 2.1541 | 41.90 | 4 | 33.7 | 4.6 | 86.2 | 100.0 |
| 1 1 −4 | 2.1522 | 41.95 | 4 | 42.7 | 7.4 | 27.1 | 9.9 |
| 2 0 0 | 2.1100 | 42.82 | 2 | 29.9 | 1.7 | 58.0 | 21.8 |
| 2 0 −4 | 2.1047 | 42.94 | 2 | 34.0 | 2.2 | 54.8 | 19.3 |
| 2 3 −2 | 2.0902 | 43.25 | 4 | 66.1 | 16.6 | 39.5 | 19.9 |
| 2 1 0 | 2.0700 | 43.69 | 4 | 26.8 | 2.7 | 38.9 | 18.9 |
| 2 1 −4 | 2.0650 | 43.81 | 4 | 16.7 | 1.0 | 39.6 | 19.5 |
| 1 2 −4 | 2.0319 | 44.56 | 4 | 10.5 | 0.4 | 10.0 | 1.2 |
| 2 3 −1 | 2.0104 | 45.06 | 4 | 57.4 | 11.4 | 32.5 | 12.5 |
| 2 3 −3 | 2.0081 | 45.11 | 4 | 40.2 | 5.6 | 44.2 | 23.1 |
| 0 3 3 | 2.0075 | 45.13 | 4 | 15.1 | 0.8 | 11.2 | 1.5 |
| 1 4 1 | 1.9892 | 45.56 | 4 | 40.9 | 5.7 | 36.1 | 15.1 |
| 1 4 −3 | 1.9870 | 45.62 | 4 | 42.1 | 6.0 | 37.4 | 16.2 |
| 1 5 −1 | 1.9737 | 45.94 | 4 | 55.2 | 10.1 | 34.0 | 13.2 |
| 2 2 0 | 1.9624 | 46.23 | 4 | 52.0 | 8.9 | 34.1 | 13.2 |
| 2 2 −4 | 1.9581 | 46.33 | 4 | 55.4 | 10.0 | 37.7 | 16.0 |
| 1 5 0 | 1.9057 | 47.68 | 4 | 53.3 | 8.7 | 27.2 | 7.9 |
| 1 5 −2 | 1.9047 | 47.71 | 4 | 47.8 | 7.0 | 34.5 | 12.8 |
| 1 3 2 | 1.8725 | 48.58 | 4 | 40.2 | 4.7 | 26.8 | 7.5 |
| 1 3 −4 | 1.8697 | 48.66 | 4 | 33.1 | 3.2 | 29.5 | 9.0 |
| 2 4 −2 | 1.8561 | 49.04 | 4 | 60.6 | 10.5 | 30.2 | 9.3 |
| 0 5 2 | 1.8430 | 49.41 | 4 | 20.3 | 1.2 | 1.5 | 0.0 |
| 0 0 4 | 1.8233 | 49.98 | 2 | 132.6 | 24.1 | 68.1 | 23.0 |
| 2 3 0 | 1.8151 | 50.22 | 4 | 20.7 | 1.2 | 3.4 | 0.1 |
| 2 3 −4 | 1.8117 | 50.32 | 4 | 21.5 | 1.2 | 6.5 | 0.4 |
| 2 4 −1 | 1.7996 | 50.69 | 4 | 20.7 | 1.1 | 14.4 | 2.0 |
| 2 4 −3 | 1.7979 | 50.74 | 4 | 26.1 | 1.8 | 9.7 | 0.9 |
| 0 4 3 | 1.7975 | 50.75 | 4 | 54.9 | 8.0 | 47.2 | 21.6 |
| 0 1 4 | 1.7973 | 50.76 | 4 | 3.7 | 0.0 | 16.2 | 2.5 |
| 0 6 0 | 1.7799 | 51.29 | 2 | 33.9 | 1.5 | 12.2 | 0.7 |
| 2 1 1 | 1.7485 | 52.28 | 4 | 14.8 | 0.5 | 21.6 | 4.3 |
| 2 1 −5 | 1.7439 | 52.43 | 4 | 22.4 | 1.2 | 10.4 | 1.0 |
| 1 5 −3 | 1.7350 | 52.72 | 4 | 21.3 | 1.1 | 5.3 | 0.3 |
| 0 6 1 | 1.7291 | 52.91 | 4 | 41.4 | 4.1 | 21.1 | 4.0 |
| 0 2 4 | 1.7254 | 53.03 | 4 | 21.1 | 1.1 | 20.1 | 3.6 |
| 3 1 −3 | 1.6995 | 53.90 | 4 | 20.6 | 1.0 | 31.7 | 8.8 |
| 1 1 3 | 1.6988 | 53.93 | 4 | 28.1 | 1.8 | 11.0 | 1.1 |
| 1 4 2 | 1.6986 | 53.93 | 4 | 34.5 | 2.8 | 17.0 | 2.5 |
| 1 4 −4 | 1.6966 | 54.01 | 4 | 12.7 | 0.4 | 20.4 | 3.6 |
| 1 6 −1 | 1.6827 | 54.49 | 4 | 34.5 | 2.7 | 16.4 | 2.3 |
| 2 2 1 | 1.6821 | 54.51 | 4 | 28.5 | 1.8 | 25.7 | 5.7 |
| 2 2 −5 | 1.6781 | 54.65 | 4 | 41.5 | 3.9 | 15.9 | 2.2 |
| 3 0 −2 | 1.6764 | 54.71 | 2 | 45.0 | 2.3 | 24.5 | 2.6 |
| 3 0 −4 | 1.6744 | 54.78 | 2 | 35.9 | 1.4 | 30.1 | 3.9 |
| 3 1 −2 | 1.6561 | 55.44 | 4 | 38.9 | 3.3 | 27.8 | 6.5 |
| 2 4 0 | 1.6554 | 55.46 | 4 | 56.4 | 6.9 | 14.6 | 1.8 |
| 3 1 −4 | 1.6542 | 55.51 | 4 | 28.5 | 1.7 | 37.7 | 11.9 |
| 2 4 −4 | 1.6528 | 55.56 | 4 | 61.4 | 8.1 | 32.3 | 8.7 |
| 2 5 −2 | 1.6458 | 55.81 | 4 | 38.1 | 3.1 | 23.4 | 4.6 |
| 1 6 0 | 1.6400 | 56.03 | 4 | 12.0 | 0.3 | 15.0 | 1.9 |
| 1 6 −2 | 1.6393 | 56.05 | 4 | 33.0 | 2.3 | 26.0 | 5.6 |
| 3 2 −3 | 1.6384 | 56.09 | 4 | 36.6 | 2.8 | 6.1 | 0.3 |
| 1 2 3 | 1.6378 | 56.11 | 4 | 18.1 | 0.7 | 28.3 | 6.6 |
| 1 2 −5 | 1.6353 | 56.21 | 4 | 33.3 | 2.3 | 8.1 | 0.5 |
| 0 6 2 | 1.5995 | 57.58 | 4 | 26.5 | 1.4 | 15.4 | 1.9 |
| 3 2 −2 | 1.5995 | 57.58 | 4 | 30.7 | 1.9 | 30.4 | 7.3 |
| 3 2 −4 | 1.5977 | 57.65 | 4 | 20.8 | 0.9 | 15.2 | 1.8 |
| 3 3 −3 | 1.5498 | 59.61 | 4 | 52.5 | 5.1 | 33.1 | 8.2 |
| 1 3 3 | 1.5492 | 59.63 | 4 | 70.0 | 9.0 | 29.5 | 6.5 |
| 1 3 −5 | 1.5471 | 59.72 | 4 | 55.7 | 5.7 | 13.4 | 1.3 |
| 3 1 −1 | 1.5420 | 59.94 | 4 | 31.2 | 1.8 | 5.5 | 0.2 |
| 3 1 −5 | 1.5389 | 60.07 | 4 | 25.5 | 1.2 | 8.8 | 0.6 |
| 1 5 2 | 1.5330 | 60.33 | 4 | 21.6 | 0.8 | 14.1 | 1.5 |
| 1 5 −4 | 1.5315 | 60.39 | 4 | 37.5 | 2.5 | 8.2 | 0.5 |
| 1 6 1 | 1.5284 | 60.53 | 4 | 21.3 | 0.8 | 14.6 | 1.6 |
| 1 6 −3 | 1.5274 | 60.57 | 4 | 5.0 | 0.0 | 28.1 | 5.8 |
| 3 3 −2 | 1.5167 | 61.05 | 4 | 3.8 | 0.0 | 12.8 | 1.2 |
| 3 3 −4 | 1.5152 | 61.11 | 4 | 3.2 | 0.0 | 19.0 | 2.6 |
| 0 4 4 | 1.5057 | 61.54 | 4 | 49.2 | 4.1 | 12.2 | 1.1 |
| 2 5 0 | 1.5010 | 61.75 | 4 | 46.4 | 3.7 | 17.0 | 2.0 |
| 2 5 −4 | 1.4991 | 61.84 | 4 | 57.7 | 5.6 | 35.1 | 8.8 |
| 3 2 −1 | 1.4959 | 61.99 | 4 | 67.1 | 7.6 | 27.2 | 5.2 |
| 0 7 1 | 1.4933 | 62.11 | 4 | 12.0 | 0.2 | 12.6 | 1.1 |
| 3 2 −5 | 1.4931 | 62.12 | 4 | 77.1 | 10.0 | 40.8 | 11.7 |
| 2 0 2 | 1.4913 | 62.20 | 2 | 54.6 | 2.5 | 25.7 | 2.3 |
| 2 0 −6 | 1.4875 | 62.38 | 2 | 40.0 | 1.3 | 16.8 | 1.0 |
| 2 1 2 | 1.4770 | 62.87 | 4 | 27.3 | 1.2 | 20.1 | 2.8 |
| 2 4 1 | 1.4766 | 62.89 | 4 | 7.8 | 0.1 | 16.6 | 1.9 |
| 2 6 −2 | 1.4655 | 63.42 | 4 | 8.3 | 0.1 | 16.7 | 1.9 |
| 1 7 −1 | 1.4631 | 63.54 | 4 | 90.5 | 13.1 | 57.6 | 22.6 |
| 0 1 5 | 1.4452 | 64.42 | 4 | 2.1 | 0.0 | 16.5 | 1.8 |
| 2 6 −1 | 1.4372 | 64.82 | 4 | 37.0 | 2.1 | 22.8 | 3.4 |
| 2 6 −3 | 1.4363 | 64.86 | 4 | 40.5 | 2.5 | 32.4 | 6.9 |
| 2 2 −6 | 1.4330 | 65.04 | 4 | 14.5 | 0.3 | 17.7 | 2.1 |
| 3 3 −1 | 1.4275 | 65.31 | 4 | 30.2 | 1.4 | 14.4 | 1.3 |
| 3 3 −5 | 1.4251 | 65.44 | 4 | 29.8 | 1.3 | 28.3 | 5.2 |
| 3 4 −2 | 1.4197 | 65.72 | 4 | 40.5 | 2.4 | 20.9 | 2.8 |
| 3 4 −4 | 1.4185 | 65.78 | 4 | 36.3 | 1.9 | 27.5 | 4.9 |
| 0 2 5 | 1.4071 | 66.39 | 4 | 42.0 | 2.6 | 24.8 | 3.9 |
| 3 0 0 | 1.4067 | 66.41 | 2 | 26.8 | 0.5 | 25.9 | 2.1 |
| 1 0 4 | 1.4047 | 66.51 | 2 | 30.1 | 0.7 | 64.3 | 13.2 |
| 1 0 −6 | 1.4027 | 66.62 | 2 | 30.4 | 0.7 | 19.2 | 1.2 |
| 1 1 4 | 1.3927 | 67.16 | 4 | 45.4 | 2.9 | 38.5 | 9.3 |
| 3 1 −6 | 1.3912 | 67.24 | 4 | 16.7 | 0.4 | 16.8 | 1.8 |
| 1 1 −6 | 1.3908 | 67.27 | 4 | 35.4 | 1.8 | 19.4 | 2.4 |
| 1 6 2 | 1.3842 | 67.63 | 4 | 17.8 | 0.4 | 17.0 | 1.8 |
| 1 6 −4 | 1.3830 | 67.69 | 4 | 15.9 | 0.4 | 17.8 | 2.0 |
| 2 3 2 | 1.3755 | 68.12 | 4 | 27.9 | 1.1 | 21.2 | 2.8 |
| 2 3 −6 | 1.3725 | 68.28 | 4 | 29.5 | 1.2 | 11.9 | 0.9 |
| 2 5 1 | 1.3639 | 68.77 | 4 | 26.4 | 0.9 | 44.0 | 11.8 |
| 2 5 −5 | 1.3618 | 68.90 | 4 | 28.3 | 1.1 | 33.2 | 6.7 |
| 2 6 0 | 1.3605 | 68.97 | 4 | 9.0 | 0.1 | 32.7 | 6.5 |
| 3 2 0 | 1.3603 | 68.98 | 4 | 24.7 | 0.8 | 45.3 | 12.4 |
| 2 6 −4 | 1.3590 | 69.05 | 4 | 2.3 | 0.0 | 23.1 | 3.2 |
| 1 7 1 | 1.3582 | 69.10 | 4 | 22.5 | 0.7 | 18.3 | 2.0 |
| 1 7 −3 | 1.3575 | 69.14 | 4 | 30.0 | 1.2 | 11.3 | 0.8 |
| 3 2 −6 | 1.3570 | 69.17 | 4 | 20.8 | 0.6 | 35.2 | 7.5 |
| 1 2 −6 | 1.3567 | 69.19 | 4 | 8.5 | 0.1 | 16.5 | 1.7 |
| 0 3 5 | 1.3497 | 69.60 | 4 | 1.4 | 0.0 | 20.1 | 2.4 |

## Limits

As a test, six supercells were drawn from the harmonic phonons' own distribution of displacements, with zero-point motion. This is the rms force that the harmonic constants miss in them, as a share of the whole, at the first of 100, 300 and 600 K where it passes 40%. A large share need not shift an element's mean frequency much.

| T (K) | All atoms of S40 | Li | F | Na | Si | Ti |
| --- | --- | --- | --- | --- | --- | --- |
| 300 | 26% | 43% | 26% | 41% | 22% | 22% |
| 600 | 43% | 65% | 43% | 64% | 28% | 30% |

Texture, absorption, anomalous scattering and diffuse scattering are left out. In S40 43% of the rms force at 600 K isn't harmonic, so its values at that temperature and above are rough. For Li in S40 43% of the rms force isn't harmonic at 300 K, so that element's motion is rough from there. No separate long-range electric term is added to the phonons, so the splitting of longitudinal from transverse optical modes is missing at Γ and rough near it.
